# Absorption with the atoms in motion: Rb3Cu2SeBr3, polymorph S1

The nominal charges in Rb3Cu2SeBr3 are Rb +1, Cu +1, Se -2 and Br -1.

## Absorption with the atoms in motion, of Rb3Cu2SeBr3 in polymorph S1

Structure: S1 (P1), 36 atoms

Displacing a supercell's atoms lets light drive transitions that the static crystal forbids, by momentum or by symmetry, and it shifts and smears the allowed ones. So the independent-particle spectrum of the main supercell of 72 atoms, from the calculation of the gap against temperature, is compared at rest and as displaced for 300 K. Each is VASP's, in r²SCAN+rVV10 at the held density, on a 4×4×2 mesh of 16 distinct wave vectors, with Gaussians of 0.1 eV. It is used up to 5.15 eV, within which the empty bands cover every transition. The density comes from one wave vector and the mesh need not have the crystal's symmetry, so directions that should be alike can differ a little.

### At rest

The least gap on the mesh is 1.1540 eV. VASP printed these diagonal components:

```
  frequency dependent IMAGINARY DIELECTRIC FUNCTION (independent particle, no local field effects) density-density
     E(ev)      X         Y         Z
    0.500000    0.000000    0.000000    0.000000
    0.600000    0.000000    0.000000    0.000000
    0.700000    0.000000    0.000000    0.000000
    0.800000    0.000000    0.000000    0.000000
    0.900000    0.000000    0.000000    0.000000
    1.000000    0.000063    0.000000    0.000002
    1.100000    0.018683    0.000003    0.000540
    1.200000    0.754709    0.000306    0.021361
    1.300000    4.171774    0.005086    0.115635
    1.400000    3.170937    0.011523    0.085675
    1.500000    0.894383    0.004941    0.009693
    1.600000    2.777811    0.017091    0.018803
    1.700000    1.889668    0.142309    0.088385
    1.800000    0.571310    0.406050    0.098578
    1.900000    2.188691    0.866068    0.237256
    2.000000    2.801364    2.237345    0.608986
    2.100000    1.637871    3.322296    0.678336
    2.200000    2.225155    2.365350    0.806006
    2.300000    2.518118    2.926712    1.503457
    2.400000    1.291499    2.308544    1.729725
    2.500000    1.445606    1.631229    2.159966
    2.600000    1.773381    2.171229    2.175019
    2.700000    1.985601    2.756102    1.709024
    2.800000    1.899930    2.542557    1.462106
    2.900000    2.214575    2.454071    1.783273
    3.000000    2.268795    2.702432    2.323098
    3.100000    2.246283    2.335511    1.862896
    3.200000    2.377968    2.377357    1.936729
    3.300000    2.124256    2.028028    1.919043
    3.400000    1.775604    1.283930    1.871743
    3.500000    1.450703    1.048449    1.541642
    3.600000    1.431163    1.133102    1.617248
    3.700000    1.737847    1.167750    1.636417
    3.800000    1.785031    1.375223    1.306936
    3.900000    1.602957    1.344351    1.179000
    4.000000    1.608136    1.608810    1.260703
    4.100000    1.513405    1.729500    1.364614
    4.200000    1.375432    1.824979    1.326499
    4.300000    1.458646    2.190294    1.389325
    4.400000    1.497517    1.802091    1.487250
    4.500000    1.286843    1.390711    1.501864
    4.600000    1.273277    1.471962    1.703088
    4.700000    1.305021    1.477425    1.719249
    4.800000    1.328044    1.335452    1.702848
    4.900000    1.253941    1.255231    1.850792
    5.000000    1.304725    1.188556    1.909288
    5.100000    1.573981    1.276038    1.955721
```

### At 300 K, pattern 1, forward

The least gap on the mesh is 1.1368 eV. VASP printed these diagonal components:

```
  frequency dependent IMAGINARY DIELECTRIC FUNCTION (independent particle, no local field effects) density-density
     E(ev)      X         Y         Z
    0.500000    0.000000    0.000000    0.000000
    0.600000    0.000000    0.000000    0.000000
    0.700000    0.000000    0.000000    0.000000
    0.800000    0.000000    0.000000    0.000000
    0.900000    0.000000    0.000000    0.000000
    1.000000    0.000160    0.000000    0.000007
    1.100000    0.025221    0.000069    0.001187
    1.200000    0.558706    0.002022    0.026831
    1.300000    2.094614    0.010445    0.096654
    1.400000    2.560837    0.021435    0.086132
    1.500000    2.028347    0.033777    0.030461
    1.600000    2.393693    0.066407    0.035349
    1.700000    1.616104    0.434093    0.105073
    1.800000    1.807446    1.298377    0.244222
    1.900000    2.285138    2.224397    0.535270
    2.000000    2.841138    2.642103    0.725420
    2.100000    2.920829    3.004973    0.894004
    2.200000    1.955277    2.849454    1.080410
    2.300000    1.589565    2.389713    1.065481
    2.400000    1.715492    2.485658    1.448365
    2.500000    1.555338    2.361912    1.681455
    2.600000    1.908782    1.920824    1.391755
    2.700000    2.064919    1.982960    1.560544
    2.800000    2.134814    2.157944    1.758719
    2.900000    2.183402    2.295837    1.949853
    3.000000    1.975377    2.251181    1.981413
    3.100000    2.016075    2.086647    1.941307
    3.200000    1.983805    1.991159    1.710983
    3.300000    1.758164    1.779773    1.792597
    3.400000    1.616320    1.605868    2.060044
    3.500000    1.553668    1.574291    1.903214
    3.600000    1.400979    1.493985    1.475138
    3.700000    1.676203    1.573444    1.394925
    3.800000    1.813945    1.589361    1.354646
    3.900000    1.780125    1.446810    1.307772
    4.000000    1.671658    1.352932    1.395106
    4.100000    1.516740    1.475550    1.357910
    4.200000    1.493096    1.597507    1.455671
    4.300000    1.490724    1.577033    1.556992
    4.400000    1.405805    1.612940    1.516124
    4.500000    1.329540    1.544691    1.599697
    4.600000    1.332627    1.437927    1.694226
    4.700000    1.321412    1.392095    1.742882
    4.800000    1.324912    1.330449    1.798613
    4.900000    1.300738    1.234549    1.865006
    5.000000    1.363018    1.180653    1.952846
    5.100000    1.590946    1.434505    1.956141
```

### At 300 K, pattern 1, reversed

The least gap on the mesh is 1.1286 eV. VASP printed these diagonal components:

```
  frequency dependent IMAGINARY DIELECTRIC FUNCTION (independent particle, no local field effects) density-density
     E(ev)      X         Y         Z
    0.500000    0.000000    0.000000    0.000000
    0.600000    0.000000    0.000000    0.000000
    0.700000    0.000000    0.000000    0.000000
    0.800000    0.000000    0.000000    0.000000
    0.900000    0.000020    0.000000    0.000001
    1.000000    0.005715    0.000017    0.000359
    1.100000    0.225239    0.000682    0.013865
    1.200000    1.434334    0.005708    0.075820
    1.300000    2.784325    0.031250    0.084095
    1.400000    2.160129    0.077356    0.052173
    1.500000    0.970081    0.111908    0.050182
    1.600000    2.484566    0.167786    0.066887
    1.700000    2.548664    0.511196    0.111289
    1.800000    1.105730    1.282452    0.346971
    1.900000    1.422101    1.288881    0.441235
    2.000000    2.455273    1.214010    0.550145
    2.100000    1.881956    1.659616    0.749790
    2.200000    1.831179    2.771170    1.331856
    2.300000    1.942727    2.726419    1.564890
    2.400000    2.096751    2.357081    1.615412
    2.500000    2.125623    2.454196    1.858100
    2.600000    1.848248    2.524544    1.863427
    2.700000    1.995798    3.014493    1.944784
    2.800000    2.043807    2.801103    1.736340
    2.900000    1.987645    2.578871    1.727449
    3.000000    2.125955    2.262736    1.895530
    3.100000    2.312457    1.922858    1.886571
    3.200000    2.223468    1.716132    1.957015
    3.300000    2.079225    1.657735    2.059108
    3.400000    1.936285    1.582891    1.958273
    3.500000    1.660469    1.352183    1.678669
    3.600000    1.539622    1.416286    1.636458
    3.700000    1.712586    1.712982    1.601835
    3.800000    1.624270    1.626960    1.481908
    3.900000    1.643761    1.500901    1.451413
    4.000000    1.689404    1.565657    1.305474
    4.100000    1.671533    1.908579    1.274631
    4.200000    1.527046    2.062220    1.333611
    4.300000    1.440041    1.825914    1.441789
    4.400000    1.354343    1.643850    1.538422
    4.500000    1.288804    1.531256    1.650347
    4.600000    1.325005    1.513637    1.845278
    4.700000    1.260595    1.425753    1.801641
    4.800000    1.317121    1.349433    1.793442
    4.900000    1.397200    1.368676    1.875425
    5.000000    1.530415    1.459372    1.909939
    5.100000    1.600274    1.425861    1.998151
```

### At 300 K, pattern 2, forward

The least gap on the mesh is 1.1549 eV. VASP printed these diagonal components:

```
  frequency dependent IMAGINARY DIELECTRIC FUNCTION (independent particle, no local field effects) density-density
     E(ev)      X         Y         Z
    0.500000    0.000000    0.000000    0.000000
    0.600000    0.000000    0.000000    0.000000
    0.700000    0.000000    0.000000    0.000000
    0.800000    0.000000    0.000000    0.000000
    0.900000    0.000007    0.000000    0.000000
    1.000000    0.002727    0.000019    0.000126
    1.100000    0.153667    0.001079    0.006929
    1.200000    1.359847    0.008917    0.053826
    1.300000    2.980836    0.020043    0.077630
    1.400000    2.190899    0.026622    0.050006
    1.500000    1.416556    0.034478    0.027264
    1.600000    2.981782    0.131896    0.069517
    1.700000    1.633481    0.338164    0.097031
    1.800000    1.131076    0.907694    0.237713
    1.900000    2.144520    1.920040    0.548992
    2.000000    2.359051    2.017534    0.646570
    2.100000    1.781511    1.936487    0.796917
    2.200000    2.296403    2.328328    1.523125
    2.300000    1.963847    2.650549    1.906492
    2.400000    1.481873    2.677948    1.837033
    2.500000    1.736015    2.229426    1.845185
    2.600000    1.957458    2.604657    1.769378
    2.700000    2.236336    2.991987    1.551079
    2.800000    2.252291    2.633744    1.566686
    2.900000    2.197385    2.385118    1.845948
    3.000000    2.180922    2.518616    2.019823
    3.100000    2.458551    2.451362    1.947288
    3.200000    2.453994    2.158276    1.878896
    3.300000    2.098251    1.649598    1.955411
    3.400000    1.704926    1.330375    1.847974
    3.500000    1.480202    1.251292    1.681048
    3.600000    1.464011    1.199910    1.587117
    3.700000    1.552980    1.272327    1.425512
    3.800000    1.613210    1.359005    1.316108
    3.900000    1.652264    1.416535    1.287302
    4.000000    1.636230    1.565842    1.252037
    4.100000    1.598987    1.758823    1.262160
    4.200000    1.435547    1.852573    1.331303
    4.300000    1.378660    1.889388    1.444764
    4.400000    1.373443    1.779541    1.462692
    4.500000    1.281794    1.578645    1.540716
    4.600000    1.261501    1.503808    1.688066
    4.700000    1.358093    1.479535    1.795956
    4.800000    1.411408    1.344560    1.822945
    4.900000    1.470585    1.281525    1.863221
    5.000000    1.521641    1.338056    2.008893
    5.100000    1.480846    1.442527    2.057154
```

### At 300 K, pattern 2, reversed

The least gap on the mesh is 1.1479 eV. VASP printed these diagonal components:

```
  frequency dependent IMAGINARY DIELECTRIC FUNCTION (independent particle, no local field effects) density-density
     E(ev)      X         Y         Z
    0.500000    0.000000    0.000000    0.000000
    0.600000    0.000000    0.000000    0.000000
    0.700000    0.000000    0.000000    0.000000
    0.800000    0.000000    0.000000    0.000000
    0.900000    0.000002    0.000000    0.000000
    1.000000    0.001589    0.000002    0.000007
    1.100000    0.144560    0.000217    0.000739
    1.200000    1.795925    0.003719    0.013557
    1.300000    3.200893    0.016980    0.060324
    1.400000    1.604705    0.028789    0.074358
    1.500000    2.084290    0.028745    0.060976
    1.600000    3.033389    0.051416    0.041681
    1.700000    1.124914    0.252971    0.068247
    1.800000    0.802065    0.740579    0.194634
    1.900000    2.375925    2.083739    0.471197
    2.000000    2.916187    2.929427    0.718447
    2.100000    2.295576    2.298614    0.880075
    2.200000    2.283702    2.785175    0.872178
    2.300000    1.902354    2.463208    0.991965
    2.400000    1.681733    1.932968    1.279292
    2.500000    2.003954    1.926097    1.630834
    2.600000    1.854840    2.202241    1.796875
    2.700000    1.614344    2.346753    1.690387
    2.800000    1.903401    2.242247    1.652946
    2.900000    2.421849    2.130910    1.963443
    3.000000    2.235561    2.305786    2.417306
    3.100000    1.942362    2.337502    2.037245
    3.200000    1.870142    2.174614    1.829890
    3.300000    1.749381    1.782646    1.901023
    3.400000    1.790947    1.458794    1.756013
    3.500000    1.654191    1.298464    1.527400
    3.600000    1.763156    1.305784    1.545947
    3.700000    1.813583    1.334893    1.609061
    3.800000    1.480820    1.375770    1.411158
    3.900000    1.386202    1.536159    1.340689
    4.000000    1.447985    1.607816    1.426004
    4.100000    1.467499    1.641532    1.508913
    4.200000    1.435525    1.636225    1.502798
    4.300000    1.468140    1.699577    1.557295
    4.400000    1.441133    1.747212    1.639033
    4.500000    1.408495    1.616306    1.589396
    4.600000    1.332209    1.535112    1.605666
    4.700000    1.286227    1.439892    1.655048
    4.800000    1.283011    1.364846    1.768635
    4.900000    1.377543    1.272648    1.898653
    5.000000    1.384937    1.370079    1.939943
    5.100000    1.388833    1.544355    1.957571
```

### The onset and the weight

VASP's data file has the same curves more finely. Averaged over the three directions, over steps of 0.02 eV, and over each pair of arrangements, they are:

```
E (eV), at rest, pattern 1, pattern 2
0.96 0.0000 0.0001 0.0001
0.98 0.0000 0.0004 0.0003
1.00 0.0000 0.0011 0.0008
1.02 0.0001 0.0027 0.0021
1.04 0.0003 0.0060 0.0053
1.06 0.0009 0.0127 0.0123
1.08 0.0025 0.0248 0.0263
1.10 0.0067 0.0451 0.0523
1.12 0.0164 0.0766 0.0965
1.14 0.0369 0.1222 0.1654
1.16 0.0768 0.1834 0.2634
1.18 0.1476 0.2603 0.3905
1.20 0.2622 0.3512 0.5399
1.22 0.4306 0.4529 0.6976
1.24 0.6537 0.5602 0.8448
1.26 0.9172 0.6671 0.9622
1.28 1.1894 0.7660 1.0349
1.30 1.4256 0.8487 1.0563
1.32 1.5794 0.9071 1.0284
1.34 1.6175 0.9348 0.9608
1.36 1.5315 0.9286 0.8673
1.38 1.3414 0.8900 0.7633
1.40 1.0886 0.8254 0.6637
1.42 0.8229 0.7453 0.5820
1.44 0.5886 0.6633 0.5296
1.46 0.4165 0.5939 0.5148
1.48 0.3220 0.5498 0.5422
1.50 0.3077 0.5398 0.6108
1.52 0.3667 0.5665 0.7121
1.54 0.4845 0.6255 0.8295
1.56 0.6385 0.7057 0.9402
1.58 0.7994 0.7918 1.0195
1.60 0.9344 0.8676 1.0478
1.62 1.0149 0.9203 1.0172
1.64 1.0244 0.9434 0.9343
1.66 0.9633 0.9387 0.8181
1.68 0.8485 0.9157 0.6944
1.70 0.7070 0.8884 0.5881
1.72 0.5670 0.8712 0.5170
1.74 0.4514 0.8746 0.4902
1.76 0.3747 0.9024 0.5090
1.78 0.3438 0.9516 0.5706
1.80 0.3617 1.0145 0.6712
1.82 0.4289 1.0832 0.8077
1.84 0.5438 1.1522 0.9768
1.86 0.7012 1.2207 1.1723
1.88 0.8908 1.2911 1.3825
1.90 1.0973 1.3666 1.5891
1.92 1.3032 1.4480 1.7693
1.94 1.4926 1.5323 1.9015
1.96 1.6546 1.6130 1.9712
1.98 1.7841 1.6828 1.9766
2.00 1.8806 1.7369 1.9292
2.02 1.9448 1.7745 1.8507
2.04 1.9765 1.7989 1.7662
2.06 1.9746 1.8162 1.6986
2.08 1.9399 1.8325 1.6634
2.10 1.8787 1.8522 1.6672
2.12 1.8054 1.8771 1.7083
2.14 1.7412 1.9056 1.7776
2.16 1.7092 1.9340 1.8618
2.18 1.7274 1.9568 1.9451
2.20 1.8019 1.9690 2.0132
2.22 1.9228 1.9674 2.0558
2.24 2.0658 1.9524 2.0689
2.26 2.1978 1.9282 2.0553
2.28 2.2869 1.9018 2.0224
2.30 2.3116 1.8805 1.9797
2.32 2.2671 1.8703 1.9355
2.34 2.1658 1.8741 1.8953
2.36 2.0322 1.8915 1.8615
2.38 1.8950 1.9195 1.8348
2.40 1.7789 1.9531 1.8157
2.42 1.6996 1.9861 1.8062
2.44 1.6622 2.0123 1.8090
2.46 1.6634 2.0259 1.8258
2.48 1.6948 2.0236 1.8560
2.50 1.7462 2.0054 1.8954
2.52 1.8080 1.9755 1.9371
2.54 1.8724 1.9420 1.9742
2.56 1.9342 1.9148 2.0022
2.58 1.9904 1.9028 2.0202
2.60 2.0394 1.9109 2.0307
2.62 2.0808 1.9384 2.0379
2.64 2.1139 1.9793 2.0451
2.66 2.1376 2.0243 2.0541
2.68 2.1501 2.0643 2.0637
2.70 2.1493 2.0931 2.0715
2.72 2.1336 2.1090 2.0747
2.74 2.1031 2.1140 2.0714
2.76 2.0606 2.1123 2.0624
2.78 2.0126 2.1085 2.0510
2.80 1.9693 2.1056 2.0424
2.82 1.9428 2.1054 2.0423
2.84 1.9447 2.1079 2.0544
2.86 1.9820 2.1123 2.0798
2.88 2.0540 2.1170 2.1158
2.90 2.1512 2.1203 2.1574
2.92 2.2570 2.1206 2.1987
2.94 2.3516 2.1166 2.2343
2.96 2.4173 2.1081 2.2605
2.98 2.4436 2.0960 2.2755
3.00 2.4293 2.0821 2.2790
3.02 2.3820 2.0684 2.2724
3.04 2.3155 2.0565 2.2581
3.06 2.2457 2.0466 2.2388
3.08 2.1872 2.0376 2.2175
3.10 2.1499 2.0275 2.1957
3.12 2.1381 2.0143 2.1737
3.14 2.1496 1.9972 2.1504
3.16 2.1766 1.9764 2.1245
3.18 2.2074 1.9535 2.0947
3.20 2.2294 1.9306 2.0607
3.22 2.2322 1.9095 2.0230
3.24 2.2102 1.8915 1.9826
3.26 2.1641 1.8769 1.9407
3.28 2.0993 1.8649 1.8983
3.30 2.0236 1.8545 1.8561
3.32 1.9442 1.8444 1.8142
3.34 1.8660 1.8340 1.7726
3.36 1.7905 1.8225 1.7310
3.38 1.7168 1.8093 1.6895
3.40 1.6437 1.7930 1.6482
3.42 1.5709 1.7719 1.6081
3.44 1.5002 1.7442 1.5701
3.46 1.4359 1.7089 1.5357
3.48 1.3835 1.6667 1.5061
3.50 1.3481 1.6205 1.4825
3.52 1.3319 1.5748 1.4662
3.54 1.3334 1.5351 1.4578
3.56 1.3480 1.5067 1.4577
3.58 1.3698 1.4929 1.4650
3.60 1.3938 1.4946 1.4778
3.62 1.4177 1.5102 1.4925
3.64 1.4412 1.5355 1.5050
3.66 1.4654 1.5646 1.5117
3.68 1.4902 1.5916 1.5103
3.70 1.5137 1.6113 1.5010
3.72 1.5319 1.6210 1.4858
3.74 1.5402 1.6204 1.4679
3.76 1.5354 1.6115 1.4506
3.78 1.5172 1.5975 1.4363
3.80 1.4887 1.5819 1.4263
3.82 1.4554 1.5669 1.4209
3.84 1.4232 1.5535 1.4199
3.86 1.3974 1.5418 1.4228
3.88 1.3813 1.5314 1.4287
3.90 1.3762 1.5219 1.4366
3.92 1.3822 1.5132 1.4457
3.94 1.3987 1.5058 1.4554
3.96 1.4245 1.5003 1.4658
3.98 1.4571 1.4972 1.4770
4.00 1.4923 1.4969 1.4894
4.02 1.5243 1.4996 1.5025
4.04 1.5470 1.5051 1.5155
4.06 1.5562 1.5132 1.5269
4.08 1.5513 1.5231 1.5351
4.10 1.5355 1.5342 1.5394
4.12 1.5154 1.5456 1.5399
4.14 1.4980 1.5566 1.5376
4.16 1.4894 1.5662 1.5344
4.18 1.4931 1.5736 1.5322
4.20 1.5097 1.5780 1.5325
4.22 1.5376 1.5789 1.5361
4.24 1.5735 1.5763 1.5430
4.26 1.6127 1.5710 1.5523
4.28 1.6497 1.5637 1.5627
4.30 1.6786 1.5554 1.5729
4.32 1.6940 1.5468 1.5811
4.34 1.6925 1.5382 1.5861
4.36 1.6737 1.5296 1.5867
4.38 1.6398 1.5208 1.5825
4.40 1.5953 1.5119 1.5736
4.42 1.5454 1.5034 1.5611
4.44 1.4956 1.4960 1.5463
4.46 1.4508 1.4908 1.5308
4.48 1.4157 1.4889 1.5158
4.50 1.3942 1.4910 1.5027
4.52 1.3884 1.4967 1.4925
4.54 1.3985 1.5050 1.4858
4.56 1.4214 1.5138 1.4830
4.58 1.4517 1.5210 1.4840
4.60 1.4824 1.5245 1.4878
4.62 1.5069 1.5234 1.4931
4.64 1.5210 1.5179 1.4983
4.66 1.5230 1.5093 1.5019
4.68 1.5149 1.4997 1.5032
4.70 1.5004 1.4909 1.5024
4.72 1.4842 1.4845 1.5002
4.74 1.4700 1.4811 1.4979
4.76 1.4604 1.4807 1.4967
4.78 1.4559 1.4825 1.4971
4.80 1.4556 1.4857 1.4993
4.82 1.4574 1.4895 1.5030
4.84 1.4590 1.4935 1.5076
4.86 1.4591 1.4976 1.5130
4.88 1.4569 1.5019 1.5195
4.90 1.4533 1.5070 1.5275
4.92 1.4499 1.5135 1.5375
4.94 1.4484 1.5222 1.5496
4.96 1.4504 1.5337 1.5636
4.98 1.4567 1.5484 1.5787
5.00 1.4679 1.5662 1.5939
5.02 1.4841 1.5863 1.6081
5.04 1.5059 1.6078 1.6206
5.06 1.5332 1.6293 1.6309
5.08 1.5658 1.6497 1.6391
5.10 1.6020 1.6674 1.6451
5.12 1.6392 1.6813 1.6490
```

Each is summed from zero, a row standing for 0.01 eV on either side, and the table gives the photon energy by which the area reaches each value. Areas are used since the mesh leaves spikes in the curve itself.

| Area under ε₂ from zero (eV) | Reached at rest by (eV) | At 300 K, pattern 1 (eV) | At 300 K, pattern 2 (eV) | Shift (meV) |
| --- | --- | --- | --- | --- |
| 0.01 | 1.206 | 1.172 | 1.161 | −39 ± 5 |
| 0.03 | 1.246 | 1.228 | 1.208 | −28 ± 10 |
| 0.1 | 1.308 | 1.324 | 1.288 | −2 ± 18 |
| 0.3 | 1.522 | 1.598 | 1.555 | +54 ± 22 |
| 1 | 2.153 | 2.132 | 2.125 | −24 ± 4 |
| 3 | 3.127 | 3.126 | 3.109 | −9 ± 8 |

The area in each window, in eV, shows how the motion changes the absorption there.

| Window (eV) | At rest | At 300 K |
| --- | --- | --- |
| 1.0 to 1.5 | 0.2926 | 0.2460 ± 0.0122 |
| 1.5 to 2.0 | 0.4174 | 0.5248 ± 0.0013 |
| 2.0 to 2.5 | 0.9591 | 0.9446 ± 0.0109 |
| 2.5 to 3.0 | 1.0437 | 1.0339 ± 0.0070 |
| 3.0 to 3.5 | 0.9930 | 0.9560 ± 0.0089 |
| 3.5 to 4.0 | 0.7167 | 0.7531 ± 0.0217 |
| 4.0 to 4.5 | 0.7784 | 0.7698 ± 0.0026 |
| 4.5 to 5.0 | 0.7311 | 0.7542 ± 0.0012 |

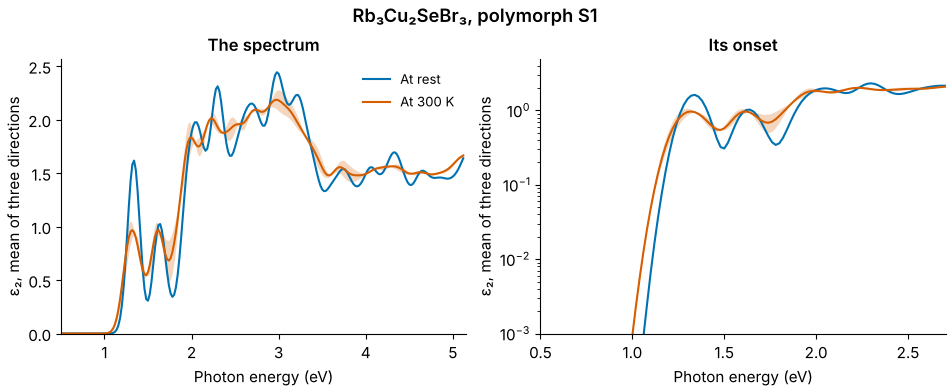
The imaginary part of the permittivity in a supercell of 72 atoms, at rest and displaced as at 300 K, on a linear and a logarithmic scale. The shading spans the two pairs of arrangements. Both curves have the same Gaussian smearing of 0.1 eV.

### Limits

The mesh's least gap at rest is 1.15 eV, against 1.05 eV at the wave vectors where the gap's shift is followed. A mesh this coarse can leave false peaks in either curve, and no finer one was tried.

The smallest areas can follow the smearing's tail and each arrangement's outermost levels, whose least gaps on the mesh are 1.14, 1.13, 1.15 and 1.15 eV. Those depend on the supercell's size, so these shifts aren't the gap's.

These arrangements are among those used for the gap against temperature, so agreement with its shifts is no independent check.

Electrons and holes don't interact, the gap is that of r²SCAN+rVV10, and spin–orbit coupling, thermal expansion and polar waves longer than the supercell are left out.

The bars are half the difference between two pairs of arrangements, and at least one in the last digit. They cover sampling alone, and two pairs can agree by chance.

The displacements are those of PET-MAD's harmonic phonons, and DFT's restoring work on them is 1.09 times the harmonic one.

### Wall time and hardware

VASP, r²SCAN+rVV10, self-consistent density and optical spectrum of a supercell of 72 atoms: a median of 38 min of wall time each (29 to 80 over 5 runs, to the nearest minute), on 60 virtual x86-64 CPUs of shared hosts, with one rank on each or on every other one
